# The electronic structure of TaTi4NbVPS16Cl4, state by state (part 3 of 3)

The nominal charges in TaTi4NbVPS16Cl4 are Ta +5, Ti +4, Nb +5, V +5, P +5, S -2 and Cl -1. A search with a learned interatomic potential found its low states, of which a few were chosen to stand for the rest. The states were relaxed in DFT (VASP 6.6.1, r²SCAN+rVV10, PAW, a cutoff of 600 eV, no spin-orbit coupling and no U), keeping their symmetry. They were picked by the potential's energies, as the lowest states of the close polymorphs and of some unlike ones, with samples of the orderings, so some low states are left out. The relaxations used a coarser k-mesh than the final energies and bands. Spins started parallel, so other magnetic orders weren't tried here. A structure is given by its space group, its conventional cell in Å and degrees, and one atom of each site, with its Wyckoff position and fractional coordinates. Wave vectors and meshes refer to the primitive cell that was calculated, which isn't always the one printed. An atom's neighbours are those within 1.2 times the distance of its nearest, with each distance scaled by the two atoms' covalent radii, and any within the sum of those radii.

F3-427, an ordering of polymorph F3, has 56 atoms in the cell that was calculated.
Relaxed:
P1; a 10.149, b 11.187, c 11.204, α 75.6, β 69.8, γ 70.7
Ta 0.631 0.263 0.013
Ta 0.371 0.365 0.361
Ti 0.368 0.121 0.608
Ti 0.630 0.764 0.514
Ti 0.888 0.984 0.445
Ti 0.376 0.865 0.864
Ti 0.103 0.180 0.396
Ti 0.374 0.616 0.115
Ti 0.109 0.399 0.174
Ti 0.905 0.212 0.224
Nb 0.633 0.023 0.256
Nb 0.631 0.516 0.759
V 0.890 0.718 0.714
V 0.121 0.665 0.910
P 0.142 0.880 0.693
P 0.878 0.444 0.935
S 0.268 0.102 0.847
S 0.732 0.779 0.274
S 0.369 0.887 0.639
S 0.630 0.992 0.488
S 0.490 0.045 0.784
S 0.512 0.839 0.335
S 0.100 0.887 0.891
S 0.273 0.356 0.603
S 0.733 0.528 0.517
S 0.369 0.138 0.383
S 0.635 0.746 0.734
S 0.495 0.294 0.536
S 0.511 0.587 0.580
S 0.154 0.688 0.686
S 0.908 0.996 0.225
S 0.845 0.203 0.450
S 0.272 0.606 0.353
S 0.732 0.274 0.770
S 0.373 0.389 0.133
S 0.638 0.490 0.986
S 0.494 0.545 0.289
S 0.510 0.333 0.833
S 0.097 0.396 0.390
S 0.903 0.242 0.983
S 0.272 0.852 0.101
S 0.732 0.025 0.015
S 0.375 0.639 0.888
S 0.634 0.249 0.239
S 0.494 0.792 0.039
S 0.509 0.085 0.080
S 0.161 0.178 0.171
S 0.906 0.486 0.733
Cl 0.915 0.742 0.481
Cl 0.097 0.154 0.629
Cl 0.840 0.949 0.682
Cl 0.144 0.939 0.417
Cl 0.094 0.639 0.142
Cl 0.853 0.449 0.208
Cl 0.170 0.433 0.936
Cl 0.856 0.716 0.941
Ta has 8 S at 2.49–2.60 Å; Ti has 6 or 8 S/Cl at 2.35–2.73 Å; Nb has 8 S at 2.50–2.62 Å; V has 6 S/Cl at 2.38–2.51 Å; P has 3 S at 2.12–2.21 Å; S–S contacts of 2.03–2.05 Å; Ti–Ti contacts of 3.03 Å.
By those neighbours, the Ta polyhedra share edges with one another and form isolated groups; the Ti polyhedra share corners, edges and faces with one another and form sheets; no two Nb share an anion; the V polyhedra share edges with one another and form isolated groups; no two P share an anion. All the bonds between cations and anions together form sheets.
Volume 19.88 Å³/atom. Energy +12.8 meV/atom above DFT's lowest, where the learned potential had +13.3 above its own lowest of these.
On the final k-mesh, 3×3×3, the largest force is 0.045 eV/Å.
The gap is 0.16 eV, and the smallest direct one 0.17 eV.
The valence top lies at k = (0.333, -0.333, 0.333) in the calculated cell's axes in the up spin, and is, by the weights at the k-mesh's own edge, 79% Ti d, 6% S p, 5% V d and 4% Ta d. Its inverse masses along x, y and z are -0.01, 0.45 and 0.25 per electron mass.
The conduction bottom lies at k = (-0.333, 0.333, 0.000) in the calculated cell's axes in the up spin, and is, by the weights at the k-mesh's own edge, 50% Ti d, 28% V d, 7% S p, 5% Nb d and 4% Ta d. Its inverse masses along x, y and z are 0.16, -0.23 and -0.46 per electron mass.
The net moment's size is 10.00 μB for the 56 atoms, with Ti 0.11 to 0.80, Nb -0.25 to 0.37, V 1.98 to 2.18 and Ta -0.10 to 0.24 in the atoms' spheres.
The relaxation and the bands in r²SCAN+rVV10 took 33260 s on 16 CPU cores (AMD EPYC), not counting earlier runs of it.

S107, an ordered state of polymorph S97, has 56 atoms in the cell that was calculated.
Relaxed:
P1; a 6.808, b 10.736, c 16.624, α 78.1, β 78.2, γ 71.6
Ta 0.705 0.765 0.868
Ta 0.586 0.229 0.141
Ti 0.201 0.765 0.873
Ti 0.080 0.732 0.640
Ti 0.821 0.083 0.807
Ti 0.322 0.087 0.803
Ti 0.203 0.260 0.368
Ti 0.083 0.229 0.139
Ti 0.794 0.591 0.294
Ti 0.358 0.593 0.293
Nb 0.585 0.732 0.641
Nb 0.705 0.266 0.364
V 0.959 0.398 0.720
V 0.963 0.893 0.220
P 0.453 0.436 0.687
P 0.456 0.929 0.190
S 0.903 0.746 0.984
S 0.378 0.749 0.526
S 0.961 0.864 0.767
S 0.333 0.623 0.739
S 0.016 0.589 0.920
S 0.269 0.907 0.589
S 0.563 0.009 0.902
S 0.218 0.486 0.611
S 0.064 0.007 0.902
S 0.408 0.745 0.984
S 0.883 0.749 0.526
S 0.449 0.863 0.767
S 0.836 0.627 0.745
S 0.516 0.588 0.918
S 0.774 0.907 0.589
S 0.720 0.487 0.612
S 0.906 0.246 0.482
S 0.384 0.243 0.026
S 0.961 0.367 0.264
S 0.333 0.126 0.238
S 0.016 0.088 0.419
S 0.274 0.403 0.087
S 0.562 0.511 0.400
S 0.223 0.980 0.113
S 0.405 0.245 0.481
S 0.885 0.244 0.026
S 0.446 0.366 0.264
S 0.836 0.124 0.243
S 0.514 0.089 0.417
S 0.774 0.403 0.089
S 0.595 0.660 0.188
S 0.719 0.983 0.114
Cl 0.186 0.312 0.831
Cl 0.603 0.137 0.695
Cl 0.089 0.163 0.691
Cl 0.707 0.309 0.831
Cl 0.066 0.512 0.394
Cl 0.190 0.808 0.332
Cl 0.094 0.658 0.191
Cl 0.710 0.807 0.331
Ta has 8 S at 2.48–2.63 Å; Ti has 6 or 8 S/Cl at 2.29–2.79 Å; Nb has 8 S at 2.50–2.65 Å; V has 6 S/Cl at 2.42–2.52 Å; P has 3 S at 2.11–2.26 Å; S–S contacts of 2.03–2.05 Å; Ti–Ti contacts of 2.96 Å.
By those neighbours, no two Ta share an anion; the Ti polyhedra share corners and edges with one another and form chains; no two Nb share an anion; no two V share an anion; no two P share an anion. All the bonds between cations and anions together form sheets.
Volume 19.92 Å³/atom. Energy +14.0 meV/atom above DFT's lowest, where the learned potential had +11.3 above its own lowest of these.
On the final k-mesh, 5×4×2, the largest force is 0.053 eV/Å.
It is a metal, with 0.209 states per eV and atom at the Fermi level (0.153 up and 0.056 down), whose weight in the atoms' spheres is 64% Ti d, 10% Nb d, 10% Ta d, 7% V d and 6% S p.
The net moment's size is 8.77 μB for the 56 atoms, with Ti 0.00 to 0.72, V 2.25 and Ta 0.07 to 0.08 in the atoms' spheres.
The relaxation and the bands in r²SCAN+rVV10 took 42886 s on 16 CPU cores (AMD EPYC), not counting earlier runs of it.

S42, an ordered state, has 56 atoms in the cell that was calculated.
Its relaxation, from the learned potential's structure, with the volume in Å³/atom, the pressure in GPa, the largest force in eV/Å and the energy in meV/atom above the last step's:
19.810 +0.87 0.192 +1.63
20.158 +0.36 0.207 +1.00
20.154 +0.13 0.100 +0.31
20.154 +0.15 0.369 +0.41
20.502 -0.29 0.347 +0.67
20.160 +0.20 0.227 +0.27
20.223 +0.10 0.117 +0.02
20.196 +0.11 0.056 +0.01
20.196 +0.12 0.045 +0.01
20.543 -0.30 0.097 +0.46
20.198 +0.12 0.013 0.00
The relaxation didn't finish. Its last structure:
P1; a 6.804, b 10.533, c 15.932, α 82.2, β 90.0, γ 90.0
Ta 0.245 0.170 0.458
Ta 0.240 0.670 0.952
Ti 0.494 0.842 0.550
Ti 0.742 0.172 0.456
Ti 0.772 0.775 0.341
Ti 0.215 0.773 0.339
Ti 0.496 0.326 0.052
Ti 0.746 0.672 0.950
Ti 0.771 0.264 0.844
Ti 0.217 0.264 0.843
Nb 0.992 0.837 0.550
Nb 0.992 0.328 0.050
V 0.993 0.232 0.670
V 0.993 0.727 0.165
P 0.992 0.439 0.579
P 0.497 0.746 0.125
S 0.737 0.678 0.615
S 0.494 0.334 0.396
S 0.741 0.929 0.445
S 0.494 0.082 0.561
S 0.740 0.845 0.665
S 0.494 0.170 0.340
S 0.994 0.673 0.440
S 0.745 0.326 0.571
S 0.249 0.679 0.615
S 0.993 0.330 0.394
S 0.246 0.929 0.445
S 0.991 0.079 0.562
S 0.246 0.846 0.665
S 0.993 0.164 0.341
S 0.993 0.901 0.253
S 0.243 0.326 0.571
S 0.741 0.168 0.118
S 0.494 0.828 0.886
S 0.738 0.422 0.947
S 0.497 0.580 0.053
S 0.741 0.336 0.167
S 0.493 0.660 0.836
S 0.994 0.158 0.944
S 0.743 0.835 0.063
S 0.246 0.169 0.117
S 0.993 0.831 0.887
S 0.249 0.423 0.947
S 0.992 0.576 0.058
S 0.246 0.338 0.166
S 0.992 0.662 0.836
S 0.994 0.398 0.766
S 0.244 0.833 0.061
Cl 0.493 0.668 0.433
Cl 0.750 0.102 0.758
Cl 0.493 0.897 0.268
Cl 0.236 0.101 0.757
Cl 0.493 0.159 0.939
Cl 0.755 0.602 0.260
Cl 0.493 0.380 0.768
Cl 0.232 0.602 0.259
Ta has 8 S at 2.45–2.61 Å; Ti has 6 or 8 S/Cl at 2.31–2.79 Å; Nb has 8 S at 2.49–2.63 Å; V has 6 S/Cl at 2.43–2.53 Å; P has 2 or 3 S at 2.08–2.21 Å; V–P contacts of 2.45 Å; S–S contacts of 2.03–2.05 Å; Ti–Ti contacts of 3.02–3.03 Å.
By those neighbours, no two Ta share an anion; the Ti polyhedra share corners and edges with one another and form chains; no two Nb share an anion; no two V share an anion; no two P share an anion. All the bonds between cations and anions together form sheets.

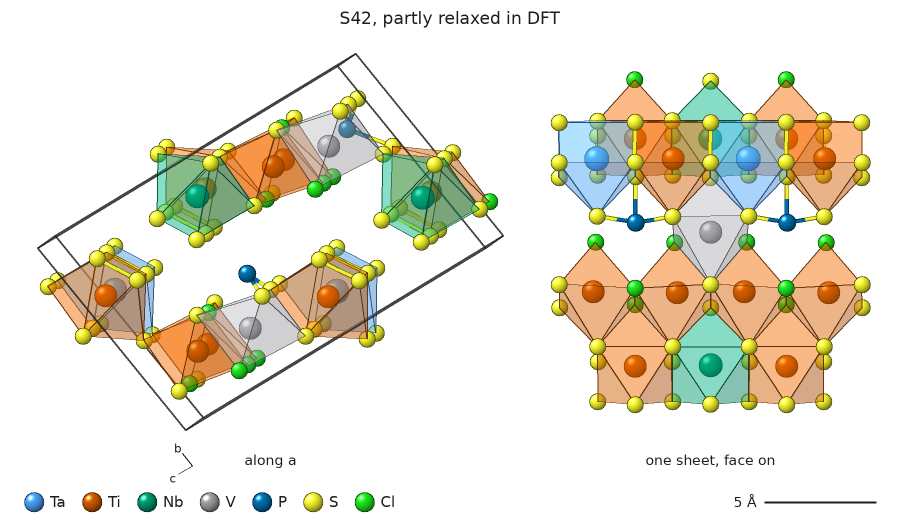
S42, partly relaxed in DFT, seen along a (left) and as one sheet, face on (right), with its conventional cell outlined. Polyhedra are drawn round Ta, Ti, Nb and V.

Volume 20.20 Å³/atom. Energy +4.9 meV/atom above DFT's lowest, where the learned potential had +7.2 above its own lowest of these.
On the final k-mesh, 5×3×2, the largest force is 0.092 eV/Å.
It is a metal, with 0.113 states per eV and atom at the Fermi level (0.055 up and 0.059 down), whose weight in the atoms' spheres is 47% Ti d, 20% Nb d, 18% Ta d and 10% S p.
The net moment's size is 7.23 μB for the 56 atoms, with P -0.05 to 0.01, Ti -0.05 to 0.54, V 1.72 to 2.09 and Nb 0.03 to 0.12 in the atoms' spheres.
The relaxation and the bands in r²SCAN+rVV10 took 42250 s on 16 CPU cores (AMD EPYC), not counting earlier runs of it.
The density of states per eV and atom, smeared by 0.1 eV, against the energy in eV from the Fermi level. An orbital's share counts only what lies in the atoms' spheres. Energies with no states are left out. Columns: total, S p, Cl p, Ti d, V d, Nb d, Ta d, up, down.
-7.4: 0.06 0.01 0.00 0.00 0.00 0.00 0.00 0.03 0.03
-7.2: 0.22 0.04 0.00 0.00 0.00 0.00 0.00 0.11 0.11
-7.0: 0.45 0.08 0.01 0.01 0.00 0.00 0.01 0.23 0.22
-6.8: 0.54 0.10 0.02 0.01 0.00 0.01 0.01 0.27 0.27
-6.6: 0.56 0.10 0.03 0.01 0.00 0.01 0.01 0.29 0.27
-6.4: 0.62 0.10 0.04 0.01 0.00 0.00 0.01 0.32 0.30
-6.2: 0.69 0.10 0.06 0.01 0.00 0.01 0.01 0.34 0.34
-6.0: 0.67 0.10 0.06 0.01 0.00 0.01 0.01 0.34 0.33
-5.8: 0.77 0.11 0.08 0.01 0.00 0.01 0.01 0.40 0.38
-5.6: 0.88 0.13 0.10 0.02 0.00 0.01 0.01 0.44 0.44
-5.4: 0.87 0.12 0.10 0.03 0.00 0.01 0.01 0.44 0.43
-5.2: 0.89 0.12 0.11 0.03 0.00 0.01 0.01 0.44 0.45
-5.0: 0.85 0.12 0.11 0.03 0.01 0.02 0.01 0.43 0.42
-4.8: 0.72 0.09 0.10 0.03 0.01 0.01 0.01 0.35 0.37
-4.6: 0.71 0.10 0.10 0.04 0.01 0.01 0.01 0.35 0.35
-4.4: 0.87 0.12 0.12 0.04 0.01 0.01 0.01 0.44 0.43
-4.2: 0.80 0.13 0.09 0.04 0.01 0.01 0.01 0.40 0.40
-4.0: 0.69 0.12 0.06 0.03 0.01 0.01 0.01 0.35 0.34
-3.8: 0.78 0.14 0.07 0.03 0.01 0.01 0.01 0.40 0.38
-3.6: 0.84 0.15 0.08 0.04 0.01 0.01 0.01 0.43 0.41
-3.4: 0.83 0.16 0.07 0.04 0.01 0.01 0.01 0.40 0.43
-3.2: 0.81 0.16 0.05 0.04 0.01 0.01 0.02 0.39 0.42
-3.0: 0.65 0.14 0.04 0.03 0.00 0.01 0.02 0.32 0.33
-2.8: 0.69 0.15 0.03 0.03 0.01 0.02 0.02 0.35 0.34
-2.6: 0.71 0.16 0.02 0.04 0.01 0.02 0.02 0.35 0.35
-2.4: 0.66 0.15 0.01 0.05 0.01 0.02 0.01 0.33 0.33
-2.2: 0.66 0.16 0.01 0.05 0.01 0.01 0.01 0.33 0.33
-2.0: 0.48 0.11 0.01 0.04 0.00 0.01 0.01 0.23 0.25
-1.8: 0.38 0.09 0.01 0.03 0.00 0.01 0.01 0.18 0.19
-1.6: 0.26 0.06 0.00 0.03 0.01 0.01 0.01 0.13 0.13
-1.4: 0.26 0.05 0.00 0.02 0.02 0.00 0.00 0.15 0.11
-1.2: 0.22 0.04 0.01 0.02 0.02 0.00 0.00 0.11 0.11
-1.0: 0.17 0.01 0.00 0.02 0.08 0.00 0.00 0.16 0.01
-0.8: 0.31 0.01 0.01 0.05 0.15 0.00 0.00 0.31 0.00
-0.6: 0.20 0.01 0.00 0.06 0.03 0.01 0.00 0.13 0.07
-0.4: 0.14 0.01 0.00 0.04 0.02 0.01 0.00 0.08 0.05
-0.2: 0.14 0.01 0.00 0.04 0.00 0.02 0.01 0.09 0.06
0.0: 0.10 0.01 0.00 0.03 0.00 0.01 0.01 0.04 0.06
0.2: 0.14 0.01 0.00 0.05 0.00 0.01 0.01 0.09 0.05
0.4: 0.33 0.01 0.01 0.16 0.02 0.02 0.01 0.21 0.12
0.6: 0.60 0.02 0.01 0.33 0.03 0.02 0.01 0.31 0.29
0.8: 0.59 0.02 0.01 0.31 0.02 0.02 0.02 0.31 0.28
1.0: 0.64 0.03 0.01 0.32 0.01 0.03 0.02 0.28 0.36
1.2: 0.83 0.05 0.01 0.39 0.02 0.04 0.03 0.42 0.40
1.4: 0.85 0.07 0.01 0.34 0.02 0.05 0.04 0.44 0.41
1.6: 0.93 0.08 0.01 0.37 0.03 0.06 0.07 0.47 0.46
1.8: 0.88 0.07 0.01 0.32 0.03 0.06 0.06 0.42 0.47
2.0: 0.85 0.07 0.01 0.28 0.06 0.05 0.05 0.43 0.41
2.2: 0.90 0.08 0.01 0.27 0.08 0.05 0.05 0.45 0.45
2.4: 0.80 0.07 0.01 0.24 0.08 0.05 0.04 0.35 0.45
2.6: 0.75 0.07 0.01 0.20 0.08 0.05 0.04 0.34 0.41

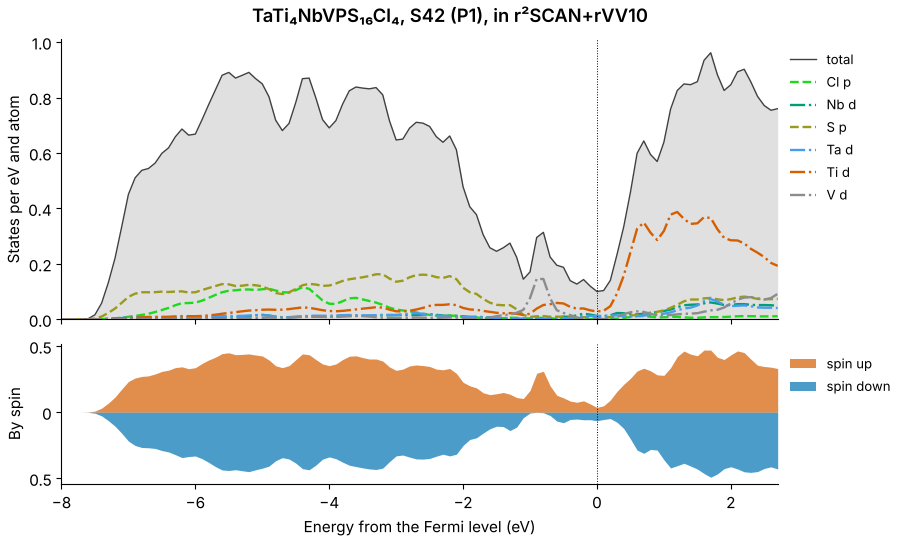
Density of states of S42, smeared by 0.1 eV. It is a metal. No bands along a path were calculated for this cell of 56 atoms.

S75, an ordered state, has 56 atoms in the cell that was calculated.
The relaxation didn't finish. Its last structure:
P1; a 10.254, b 11.241, c 11.242, α 74.7, β 69.5, γ 69.3
Ta 0.371 0.949 0.955
Ta 0.630 0.665 0.428
Ti 0.366 0.206 0.695
Ti 0.634 0.425 0.670
Ti 0.113 0.499 0.773
Ti 0.106 0.270 0.039
Ti 0.373 0.696 0.201
Ti 0.628 0.929 0.170
Ti 0.110 0.048 0.266
Ti 0.115 0.768 0.529
Nb 0.372 0.448 0.451
Nb 0.627 0.170 0.926
V 0.895 0.331 0.335
V 0.884 0.839 0.843
P 0.871 0.126 0.626
P 0.872 0.628 0.125
S 0.273 0.256 0.507
S 0.728 0.362 0.862
S 0.085 0.304 0.812
S 0.634 0.199 0.695
S 0.493 0.208 0.463
S 0.508 0.412 0.910
S 0.094 0.555 0.560
S 0.907 0.309 0.560
S 0.271 0.014 0.763
S 0.731 0.613 0.614
S 0.367 0.178 0.926
S 0.636 0.439 0.441
S 0.493 0.966 0.716
S 0.509 0.660 0.663
S 0.370 0.428 0.679
S 0.900 0.063 0.814
S 0.274 0.759 0.009
S 0.729 0.857 0.360
S 0.367 0.927 0.180
S 0.635 0.699 0.197
S 0.496 0.712 0.964
S 0.508 0.907 0.411
S 0.095 0.058 0.059
S 0.904 0.813 0.064
S 0.273 0.511 0.258
S 0.726 0.113 0.117
S 0.373 0.677 0.426
S 0.630 0.940 0.946
S 0.493 0.460 0.211
S 0.505 0.162 0.165
S 0.157 0.242 0.237
S 0.903 0.559 0.314
Cl 0.867 0.617 0.860
Cl 0.857 0.119 0.362
Cl 0.163 0.478 0.975
Cl 0.860 0.860 0.625
Cl 0.090 0.813 0.310
Cl 0.149 0.738 0.741
Cl 0.164 0.978 0.477
Cl 0.854 0.362 0.122
Ta has 8 S at 2.46–2.62 Å; Ti has 5 to 8 S/Cl at 2.22–2.72 Å (uncounted ones from 2.75); Nb has 8 S at 2.51–2.64 Å; V has 6 S/Cl at 2.43–2.53 Å; P has 3 S at 2.11–2.19 Å; S–S contacts of 2.03–2.05 Å.
By those neighbours, no two Ta share an anion; the Ti polyhedra share corners and edges with one another and form chains; no two Nb share an anion; no two V share an anion; no two P share an anion. All the bonds between cations and anions together form sheets.
Volume 20.01 Å³/atom. Energy +10.6 meV/atom above DFT's lowest, where the learned potential had +8.9 above its own lowest of these.
On the final k-mesh, 4×3×3, the largest force is 0.083 eV/Å.
The gap is 0.24 eV, and the smallest direct one 0.35 eV.
The valence top lies at k = (0.500, -0.333, 0.333) in the calculated cell's axes in the down spin, and is, by the weights at the k-mesh's own edge, 62% Ti d, 19% Ta d, 11% S p and 5% Nb d. Its inverse masses along x, y and z are 0.20, 1.52 and 1.12 per electron mass.
The conduction bottom lies at k = (0.500, 0.000, 0.000) in the calculated cell's axes in the up spin, and is, by the weights at the k-mesh's own edge, 84% Ti d and 7% V d. Its inverse masses along x, y and z are -0.01, 0.09 and 0.16 per electron mass.
The net moment's size is 8.03 μB for the 56 atoms, with Ti -0.39 to 0.82, V 2.10 to 2.27, Nb 0.24 to 0.36 and Ta -0.17 to -0.07 in the atoms' spheres.
The relaxation and the bands in r²SCAN+rVV10 took 39263 s on 60 CPU cores (Intel(R) Xeon(R) Processor), not counting earlier runs of it.

S78, an ordered state, has 56 atoms in the cell that was calculated.
Relaxed:
P1; a 6.802, b 8.928, c 18.354, α 89.5, β 90.0, γ 90.0
Ta 0.995 0.404 0.315
Ta 0.244 0.083 0.187
Ti 0.498 0.409 0.315
Ti 0.748 0.081 0.187
Ti 0.775 0.128 0.447
Ti 0.218 0.127 0.448
Ti 0.497 0.920 0.820
Ti 0.750 0.591 0.686
Ti 0.729 0.660 0.945
Ti 0.260 0.655 0.946
Nb 0.994 0.914 0.817
Nb 0.242 0.594 0.686
V 0.996 0.371 0.058
V 0.996 0.885 0.554
P 0.500 0.304 0.064
P 0.499 0.814 0.565
S 0.746 0.587 0.364
S 0.497 0.904 0.138
S 0.743 0.203 0.317
S 0.500 0.282 0.184
S 0.746 0.572 0.253
S 0.496 0.917 0.249
S 0.997 0.331 0.453
S 0.747 0.165 0.049
S 0.247 0.586 0.364
S 0.996 0.905 0.137
S 0.249 0.203 0.317
S 0.995 0.290 0.185
S 0.247 0.570 0.253
S 0.995 0.918 0.248
S 0.996 0.934 0.422
S 0.247 0.165 0.051
S 0.745 0.098 0.867
S 0.498 0.416 0.636
S 0.494 0.846 0.959
S 0.501 0.792 0.684
S 0.742 0.082 0.756
S 0.498 0.425 0.746
S 0.996 0.834 0.954
S 0.748 0.677 0.548
S 0.247 0.097 0.866
S 0.994 0.411 0.637
S 0.250 0.711 0.816
S 0.993 0.802 0.684
S 0.249 0.080 0.756
S 0.993 0.427 0.748
S 0.742 0.711 0.817
S 0.246 0.677 0.549
Cl 0.495 0.321 0.456
Cl 0.996 0.450 0.926
Cl 0.496 0.957 0.420
Cl 0.237 0.581 0.071
Cl 0.756 0.582 0.070
Cl 0.756 0.089 0.574
Cl 0.497 0.459 0.918
Cl 0.236 0.088 0.574
Ta has 8 S at 2.48–2.61 Å; Ti has 6 or 8 S/Cl at 2.32–2.76 Å; Nb has 8 S at 2.50–2.64 Å; V has 6 S/Cl at 2.44–2.53 Å; P has 3 S at 2.10–2.21 Å; S–S contacts of 2.03–2.05 Å; Ti–Ti contacts of 3.01 Å.
By those neighbours, the Ta polyhedra share edges with one another and form isolated groups; the Ti polyhedra share corners and edges with one another and form chains; the Nb polyhedra share edges with one another and form isolated groups; no two V share an anion; no two P share an anion. All the bonds between cations and anions together form sheets.
Volume 19.90 Å³/atom. Energy +10.4 meV/atom above DFT's lowest, where the learned potential had +9.2 above its own lowest of these.
On the final k-mesh, 5×4×2, the largest force is 0.070 eV/Å.
It is a metal, with 0.187 states per eV and atom at the Fermi level (0.127 up and 0.059 down), whose weight in the atoms' spheres is 62% Ti d, 14% Nb d, 9% Ta d, 7% S p and 4% V d.
The net moment's size is 8.56 μB for the 56 atoms, with Ti 0.01 to 0.57, V 2.08 to 2.27 and Nb 0.06 to 0.16 in the atoms' spheres.
The relaxation and the bands in r²SCAN+rVV10 took 18308 s on 60 CPU cores (AMD EPYC).

S84, an ordered state, has 56 atoms in the cell that was calculated.
The relaxation didn't finish. Its last structure:
P1; a 6.843, b 8.886, c 18.335, α 91.2, β 90.4, γ 90.1
Ta 0.011 0.594 0.314
Ta 0.759 0.909 0.186
Ti 0.504 0.589 0.315
Ti 0.253 0.912 0.185
Ti 0.229 0.879 0.446
Ti 0.786 0.874 0.446
Ti 0.495 0.083 0.813
Ti 0.237 0.405 0.686
Ti 0.221 0.367 0.944
Ti 0.780 0.369 0.945
Nb 0.001 0.085 0.813
Nb 0.765 0.407 0.684
V 0.003 0.613 0.053
V 0.998 0.115 0.551
P 0.500 0.683 0.064
P 0.452 0.139 0.569
S 0.258 0.411 0.364
S 0.505 0.086 0.136
S 0.260 0.796 0.316
S 0.502 0.712 0.183
S 0.257 0.423 0.253
S 0.507 0.078 0.247
S 0.012 0.673 0.453
S 0.253 0.821 0.048
S 0.758 0.415 0.365
S 0.006 0.087 0.135
S 0.755 0.794 0.315
S 0.007 0.702 0.183
S 0.756 0.425 0.254
S 0.008 0.078 0.246
S 0.003 0.069 0.420
S 0.752 0.822 0.049
S 0.253 0.905 0.864
S 0.497 0.576 0.634
S 0.252 0.290 0.816
S 0.494 0.205 0.683
S 0.251 0.914 0.753
S 0.502 0.569 0.744
S 0.000 0.165 0.952
S 0.248 0.311 0.547
S 0.263 0.943 0.576
S 0.745 0.907 0.863
S 0.006 0.594 0.638
S 0.747 0.289 0.814
S 0.001 0.194 0.682
S 0.744 0.917 0.752
S 0.006 0.577 0.749
S 0.001 0.562 0.921
Cl 0.508 0.682 0.454
Cl 0.242 0.409 0.072
Cl 0.508 0.046 0.419
Cl 0.764 0.410 0.072
Cl 0.502 0.176 0.954
Cl 0.777 0.338 0.546
Cl 0.501 0.539 0.919
Cl 0.770 0.909 0.573
Ta has 8 S at 2.47–2.62 Å; Ti has 6 or 8 S/Cl at 2.34–2.70 Å; Nb has 8 S/Cl at 2.49–2.63 Å; V has 6 S/Cl at 2.42–2.54 Å; P has 3 S at 2.11–2.20 Å; S–S contacts of 2.03–2.05 Å; Ti–Ti contacts of 3.02–3.03 Å.
By those neighbours, the Ta polyhedra share edges with one another and form isolated groups; the Ti polyhedra share corners and edges with one another and form chains; the Nb polyhedra share edges with one another and form isolated groups; no two V share an anion; no two P share an anion. All the bonds between cations and anions together form sheets.
Volume 19.91 Å³/atom. Energy +8.5 meV/atom above DFT's lowest, where the learned potential had +9.4 above its own lowest of these.
On the final k-mesh, 5×4×2, the largest force is 0.117 eV/Å.
It is a metal, with 0.140 states per eV and atom at the Fermi level (0.085 up and 0.055 down), whose weight in the atoms' spheres is 58% Ti d, 13% Ta d, 12% Nb d, 7% S p and 5% V d.
The net moment's size is 9.04 μB for the 56 atoms, with Ti 0.02 to 0.62, V 2.02 to 2.10 and Nb 0.04 to 0.40 in the atoms' spheres.
The relaxation and the bands in r²SCAN+rVV10 took 29691 s on 16 CPU cores (AMD EPYC), not counting earlier runs of it.

S87, an ordered state of polymorph S75, has 56 atoms in the cell that was calculated.
Relaxed:
P1; a 10.265, b 11.227, c 11.255, α 74.6, β 69.2, γ 69.2
Ta 0.370 0.947 0.959
Ta 0.630 0.664 0.431
Ti 0.371 0.204 0.697
Ti 0.630 0.423 0.673
Ti 0.109 0.534 0.773
Ti 0.107 0.265 0.054
Ti 0.364 0.698 0.207
Ti 0.627 0.928 0.172
Ti 0.105 0.037 0.273
Ti 0.110 0.767 0.511
Nb 0.371 0.446 0.454
Nb 0.625 0.168 0.930
V 0.894 0.330 0.338
V 0.886 0.835 0.844
P 0.870 0.123 0.628
P 0.870 0.626 0.129
S 0.271 0.254 0.514
S 0.726 0.360 0.864
S 0.367 0.427 0.683
S 0.632 0.197 0.699
S 0.492 0.206 0.465
S 0.506 0.410 0.913
S 0.094 0.557 0.557
S 0.906 0.307 0.563
S 0.271 0.012 0.766
S 0.730 0.610 0.617
S 0.366 0.177 0.930
S 0.634 0.438 0.445
S 0.493 0.964 0.719
S 0.508 0.659 0.666
S 0.370 0.676 0.433
S 0.900 0.060 0.817
S 0.270 0.758 0.015
S 0.728 0.857 0.363
S 0.366 0.927 0.183
S 0.633 0.698 0.202
S 0.492 0.709 0.969
S 0.507 0.906 0.414
S 0.094 0.057 0.062
S 0.903 0.810 0.066
S 0.274 0.505 0.261
S 0.725 0.112 0.119
S 0.086 0.811 0.311
S 0.631 0.936 0.949
S 0.494 0.462 0.214
S 0.503 0.161 0.168
S 0.156 0.235 0.247
S 0.902 0.558 0.316
Cl 0.086 0.313 0.818
Cl 0.852 0.119 0.367
Cl 0.161 0.476 0.983
Cl 0.152 0.743 0.740
Cl 0.864 0.856 0.624
Cl 0.855 0.619 0.865
Cl 0.162 0.974 0.483
Cl 0.854 0.360 0.126
Ta has 8 S at 2.46–2.62 Å; Ti has 5 to 8 S/Cl at 2.25–2.74 Å (uncounted ones from 2.70); Nb has 8 S at 2.51–2.64 Å; V has 6 S/Cl at 2.44–2.53 Å; P has 3 S at 2.11–2.19 Å; S–S contacts of 2.03–2.05 Å.
By those neighbours, no two Ta share an anion; the Ti polyhedra share corners and edges with one another and form chains; no two Nb share an anion; no two V share an anion; no two P share an anion. All the bonds between cations and anions together form sheets.
Volume 19.98 Å³/atom. Energy +11.1 meV/atom above DFT's lowest, where the learned potential had +9.8 above its own lowest of these.
On the final k-mesh, 4×3×3, the largest force is 0.046 eV/Å.
The gap is 0.22 eV, and the smallest direct one 0.36 eV.
The valence top lies at k = (0.500, -0.333, 0.333) in the calculated cell's axes in the down spin, and is, by the weights at the k-mesh's own edge, 61% Ti d, 18% Ta d, 12% S p and 7% Nb d. Its inverse masses along x, y and z are 0.23, 0.87 and 1.98 per electron mass.
The conduction bottom lies at k = (0.500, 0.000, 0.000) in the calculated cell's axes in the up spin, and is, by the weights at the k-mesh's own edge, 82% Ti d and 10% V d. Its inverse masses along x, y and z are 0.12, 0.29 and 0.19 per electron mass.
The net moment's size is 8.04 μB for the 56 atoms, with Ti -0.37 to 0.80, V 2.10 to 2.22, Nb 0.18 to 0.36 and Ta -0.19 to -0.07 in the atoms' spheres.
The relaxation and the bands in r²SCAN+rVV10 took 27501 s on 60 CPU cores (AMD EPYC).

S88, an ordered state, has 28 atoms in the cell that was calculated.
The relaxation didn't finish. Its last structure:
P1; a 6.845, b 9.420, c 10.364, α 114.6, β 90.9, γ 111.0
Ta 0.938 0.082 0.378
Ti 0.113 0.898 0.624
Ti 0.614 0.898 0.624
Ti 0.990 0.661 0.099
Ti 0.606 0.339 0.888
Nb 0.458 0.086 0.377
V 0.072 0.321 0.890
P 0.549 0.663 0.088
S 0.258 0.217 0.278
S 0.807 0.778 0.728
S 0.658 0.504 0.145
S 0.921 0.497 0.845
S 0.313 0.317 0.497
S 0.249 0.673 0.509
S 0.097 0.876 0.367
S 0.469 0.109 0.635
S 0.836 0.857 0.094
S 0.767 0.223 0.278
S 0.307 0.779 0.728
S 0.422 0.496 0.859
S 0.823 0.325 0.498
S 0.749 0.672 0.508
S 0.595 0.873 0.370
S 0.967 0.108 0.636
Cl 0.732 0.133 0.915
Cl 0.138 0.492 0.155
Cl 0.330 0.875 0.096
Cl 0.239 0.136 0.910
Ta has 8 S at 2.44–2.70 Å; Ti has 6 or 8 S/Cl at 2.31–2.78 Å; Nb has 8 S/Cl at 2.47–2.66 Å; V has 6 S/Cl at 2.43–2.49 Å; P has 3 S at 2.13–2.17 Å; S–S contacts of 2.03–2.04 Å.
By those neighbours, no two Ta share an anion; the Ti polyhedra share corners, edges and faces with one another and form sheets; no two Nb share an anion; no two V share an anion; no two P share an anion. All the bonds between cations and anions together form sheets.
Volume 19.87 Å³/atom. Energy +11.8 meV/atom above DFT's lowest, where the learned potential had +9.8 above its own lowest of these.
On the final k-mesh, 6×4×4, the largest force is 0.116 eV/Å.
It is a metal, with 0.195 states per eV and atom at the Fermi level (0.070 up and 0.125 down), whose weight in the atoms' spheres is 68% Ti d, 12% Nb d, 7% S p and 7% Ta d.
The net moment's size is 2.79 μB for the 28 atoms, with Ti -0.42 to 0.23, V 2.15 and Nb 0.21 in the atoms' spheres.
The relaxation and the bands in r²SCAN+rVV10 took 12312 s on 16 CPU cores (AMD EPYC), not counting earlier runs of it.

S95, an ordered state, has 56 atoms in the cell that was calculated.
Relaxed:
P1; a 6.801, b 10.713, c 16.650, α 94.4, β 101.8, γ 108.5
Ta 0.204 0.273 0.641
Ta 0.208 0.776 0.141
Ti 0.558 0.240 0.872
Ti 0.709 0.273 0.639
Ti 0.633 0.924 0.808
Ti 0.099 0.918 0.804
Ti 0.560 0.746 0.368
Ti 0.709 0.776 0.139
Ti 0.638 0.415 0.294
Ti 0.073 0.413 0.294
Nb 0.053 0.241 0.867
Nb 0.051 0.740 0.365
V 0.164 0.610 0.718
V 0.166 0.113 0.220
P 0.630 0.568 0.687
P 0.637 0.076 0.190
S 0.874 0.263 0.984
S 0.891 0.256 0.525
S 0.696 0.140 0.766
S 0.562 0.380 0.738
S 0.917 0.418 0.919
S 0.843 0.098 0.590
S 0.955 0.998 0.907
S 0.314 0.517 0.611
S 0.448 0.996 0.898
S 0.373 0.263 0.984
S 0.393 0.258 0.527
S 0.211 0.141 0.766
S 0.060 0.379 0.743
S 0.421 0.418 0.918
S 0.344 0.098 0.589
S 0.816 0.520 0.610
S 0.871 0.761 0.482
S 0.893 0.759 0.026
S 0.694 0.639 0.264
S 0.563 0.880 0.239
S 0.918 0.919 0.419
S 0.845 0.601 0.091
S 0.950 0.495 0.401
S 0.320 0.023 0.114
S 0.373 0.761 0.481
S 0.397 0.764 0.027
S 0.211 0.640 0.264
S 0.061 0.881 0.243
S 0.419 0.918 0.417
S 0.345 0.602 0.087
S 0.768 0.346 0.188
S 0.820 0.026 0.113
Cl 0.022 0.696 0.831
Cl 0.778 0.866 0.693
Cl 0.270 0.846 0.692
Cl 0.505 0.698 0.830
Cl 0.444 0.493 0.394
Cl 0.024 0.198 0.332
Cl 0.271 0.348 0.191
Cl 0.505 0.198 0.331
Ta has 8 S at 2.48–2.61 Å; Ti has 6 or 8 S/Cl at 2.30–2.79 Å; Nb has 8 S at 2.51–2.66 Å; V has 6 S/Cl at 2.44–2.52 Å; P has 3 S at 2.11–2.26 Å; S–S contacts of 2.03–2.05 Å; Ti–Ti contacts of 2.97 Å.
By those neighbours, no two Ta share an anion; the Ti polyhedra share corners and edges with one another and form chains; no two Nb share an anion; no two V share an anion; no two P share an anion. All the bonds between cations and anions together form sheets.
Volume 19.88 Å³/atom. Energy +13.5 meV/atom above DFT's lowest, where the learned potential had +10.6 above its own lowest of these.
On the final k-mesh, 6×4×2, the largest force is 0.055 eV/Å.
It is a metal, with 0.200 states per eV and atom at the Fermi level (0.140 up and 0.060 down), whose weight in the atoms' spheres is 65% Ti d, 12% Nb d, 10% Ta d, 7% S p and 4% V d.
The net moment's size is 9.17 μB for the 56 atoms, with Ti 0.08 to 0.59, V 2.25 to 2.27, Nb 0.09 to 0.12 and Ta 0.09 in the atoms' spheres.
The relaxation and the bands in r²SCAN+rVV10 took 11170 s on 16 CPU cores (AMD EPYC), not counting earlier runs of it.

S97, an ordered state, has 56 atoms in the cell that was calculated.
Relaxed:
P1; a 6.802, b 10.715, c 16.668, α 94.4, β 101.7, γ 108.5
Ta 0.690 0.271 0.642
Ta 0.193 0.775 0.142
Ti 0.043 0.238 0.873
Ti 0.195 0.271 0.640
Ti 0.119 0.922 0.809
Ti 0.585 0.916 0.805
Ti 0.544 0.744 0.369
Ti 0.695 0.774 0.140
Ti 0.623 0.413 0.295
Ti 0.058 0.411 0.294
Nb 0.539 0.239 0.868
Nb 0.037 0.738 0.365
V 0.649 0.608 0.720
V 0.152 0.111 0.221
P 0.116 0.566 0.687
P 0.622 0.075 0.191
S 0.359 0.260 0.985
S 0.879 0.255 0.528
S 0.181 0.138 0.767
S 0.048 0.379 0.739
S 0.402 0.416 0.920
S 0.830 0.096 0.590
S 0.441 0.996 0.907
S 0.303 0.518 0.612
S 0.933 0.994 0.899
S 0.859 0.262 0.984
S 0.377 0.255 0.527
S 0.697 0.139 0.767
S 0.546 0.377 0.744
S 0.906 0.416 0.918
S 0.329 0.096 0.591
S 0.799 0.515 0.612
S 0.856 0.759 0.482
S 0.381 0.760 0.027
S 0.680 0.637 0.265
S 0.548 0.878 0.239
S 0.904 0.916 0.420
S 0.331 0.600 0.089
S 0.935 0.493 0.401
S 0.805 0.024 0.114
S 0.358 0.760 0.482
S 0.880 0.760 0.027
S 0.196 0.638 0.265
S 0.046 0.879 0.244
S 0.404 0.916 0.418
S 0.831 0.600 0.091
S 0.753 0.344 0.189
S 0.305 0.021 0.115
Cl 0.507 0.693 0.832
Cl 0.264 0.864 0.694
Cl 0.755 0.844 0.693
Cl 0.991 0.696 0.830
Cl 0.429 0.491 0.395
Cl 0.009 0.196 0.333
Cl 0.256 0.346 0.192
Cl 0.490 0.197 0.332
Ta has 8 S at 2.48–2.61 Å; Ti has 6 or 8 S/Cl at 2.29–2.79 Å; Nb has 8 S at 2.51–2.65 Å; V has 6 S/Cl at 2.44–2.52 Å; P has 3 S at 2.11–2.26 Å; S–S contacts of 2.03–2.05 Å; Ti–Ti contacts of 2.96 Å.
By those neighbours, no two Ta share an anion; the Ti polyhedra share corners and edges with one another and form chains; no two Nb share an anion; no two V share an anion; no two P share an anion. All the bonds between cations and anions together form sheets.
Volume 19.91 Å³/atom. Energy +13.7 meV/atom above DFT's lowest, where the learned potential had +10.7 above its own lowest of these.
On the final k-mesh, 6×4×2, the largest force is 0.055 eV/Å.
It is a metal, with 0.199 states per eV and atom at the Fermi level (0.139 up and 0.060 down), whose weight in the atoms' spheres is 64% Ti d, 12% Nb d, 10% Ta d, 7% S p and 4% V d.
The net moment's size is 9.16 μB for the 56 atoms, with Ti 0.08 to 0.60, V 2.25 to 2.26, Nb 0.09 to 0.11 and Ta 0.08 in the atoms' spheres.
The relaxation and the bands in r²SCAN+rVV10 took 25391 s on 16 CPU cores (AMD EPYC), not counting earlier runs of it.
